# Bound pairs of defects: RbMg2Tl4HgI10, polymorph F1

The nominal charges in RbMg2Tl4HgI10 are Rb +1, Mg +2, Tl +1, Hg +1 and I -1.

Defects of opposite charge attract, and two antisites that undo each other can sit side by side. So the cheapest neutral exchanges or pairs of vacancies were put in one cell and relaxed, the first on its chosen site and the second on the nearest site of its kind. A vacancy near its own interstitial wasn't tried. Such a pair may heal, but where it doesn't it can be much cheaper than the two apart. Such a cell is neutral, but its dipole still meets its images. That is taken away as for two point charges, of the size that the two have when apart, in the static permittivity, and half of it joins the error bar, taken at their nominal charges if those are larger.

The supercell of 72 atoms, the settings of VASP's r²SCAN+rVV10, the formation energy and the crystal's chemical potentials are those of the native point defects. There the perfect cell's energy was −2169.5808 eV, and HSE06's band edges gave E_v = 1.164 eV and a gap of 3.14 eV.

## The Rb-on-Tl antisite with the Tl-on-Rb antisite

The two sites are 6.45 Å apart in the perfect crystal. VASP printed this energy after each step of the relaxation, in eV, and then these last iterations.

```
   1 F= -.21694516E+04 E0= -.21694516E+04  d E =-.330628E-16
   1 F= -.21695069E+04 E0= -.21695069E+04  d E =-.216951E+04
   2 F= -.21695180E+04 E0= -.21695180E+04  d E =-.216952E+04
   3 F= -.21695223E+04 E0= -.21695223E+04  d E =-.216952E+04
   4 F= -.21695252E+04 E0= -.21695252E+04  d E =-.216953E+04
   5 F= -.21695246E+04 E0= -.21695246E+04  d E =-.216952E+04
   6 F= -.21695265E+04 E0= -.21695265E+04  d E =-.216953E+04
   7 F= -.21695278E+04 E0= -.21695278E+04  d E =-.216953E+04
   1 F= -.21695288E+04 E0= -.21695288E+04  d E =-.183928E-16

       N       E                     dE             d eps       ncg     rms          rms(c)
...
DAV:   2    -0.216956129242E+04    0.85167E-01   -0.35778E-01   632   0.996E-01    0.106E+00
DAV:   3    -0.216953380281E+04    0.27490E-01   -0.76174E-02   640   0.516E-01    0.832E-01
DAV:   4    -0.216952675147E+04    0.70513E-02   -0.70971E-02   664   0.525E-01    0.240E-01
DAV:   5    -0.216952915831E+04   -0.24068E-02   -0.27287E-02   632   0.216E-01    0.586E-01
DAV:   6    -0.216952889412E+04    0.26419E-03   -0.91737E-04   520   0.492E-02    0.467E-01
DAV:   7    -0.216952884224E+04    0.51874E-04   -0.95314E-05   328   0.185E-02
   1 F= -.21695288E+04 E0= -.21695288E+04  d E =-.183928E-16

  free  energy   TOTEN  =     -2169.52884224 eV
  energy  without entropy=    -2169.52884224  energy(sigma->0) =    -2169.52884224
```

With the other k-point the same atoms gave this.

```
   1 F= -.21695177E+04 E0= -.21695177E+04  d E =-.136357E-16
```

Among the native defects, the two relaxed states gave these values.

| State | E_defect − E_perfect (eV) | Far atoms' constant (V) | E_corr (eV) | E_f against the pure elements, at E_F = 0 (eV) |
|---|---|---|---|---|
| Rb-on-Tl antisite at 0 | 37.075 | 0.000 | 0.000 | −2.11 |
| Tl-on-Rb antisite at 0 | −37.036 | 0.000 | 0.000 | 2.15 |

The pair's cell lies −2169.5288 − (−2169.5808) = 0.052 eV from the perfect one, and its largest force ended at 0.013 eV/Å. The relaxation and the second sampling of k took 20 min of wall time on 16 CPU cores. Far apart the two are cheapest at charges 0 and 0, where they cost (37.075) + (0.000) + (−37.036) + (0.000) = 0.040 eV, counting each one's difference and its correction. Their binding energy is 0.040 − (0.052) = −0.01 ± 0.01 eV, where a positive value means that they attract. The error bar covers the k-points, the corrections and the three relaxations, and leaves out strain between images and the functional. An exchange adds and removes nothing, so the pair costs 0.05 eV under any conditions.

## The I vacancy with the Tl vacancy

The two sites are 3.38 Å apart in the perfect crystal. VASP printed this energy after each step of the relaxation, in eV, and then these last iterations.

```
   1 F= -.20902254E+04 E0= -.20902254E+04  d E =-.197661E-18
   1 F= -.20904983E+04 E0= -.20904983E+04  d E =-.209050E+04
   2 F= -.20905837E+04 E0= -.20905837E+04  d E =-.209058E+04
   3 F= -.20906089E+04 E0= -.20906089E+04  d E =-.209061E+04
   4 F= -.20906184E+04 E0= -.20906184E+04  d E =-.209062E+04
   5 F= -.20906222E+04 E0= -.20906222E+04  d E =-.209062E+04
   6 F= -.20906243E+04 E0= -.20906243E+04  d E =-.209062E+04
   7 F= -.20906216E+04 E0= -.20906216E+04  d E =-.209062E+04
   8 F= -.20906250E+04 E0= -.20906250E+04  d E =-.209062E+04
   9 F= -.20906192E+04 E0= -.20906192E+04  d E =-.209062E+04
  10 F= -.20906240E+04 E0= -.20906240E+04  d E =-.209062E+04
  11 F= -.20905992E+04 E0= -.20905992E+04  d E =-.209060E+04
  12 F= -.20906248E+04 E0= -.20906248E+04  d E =-.209062E+04
   1 F= -.20906253E+04 E0= -.20906253E+04  d E =-.191751E-19

       N       E                     dE             d eps       ncg     rms          rms(c)
...
DAV:   2    -0.209063924107E+04    0.11783E+00   -0.54838E-01   600   0.128E+00    0.160E+00
DAV:   3    -0.209062633363E+04    0.12907E-01   -0.65429E-02   608   0.515E-01    0.118E+00
DAV:   4    -0.209062239620E+04    0.39374E-02   -0.75887E-02   656   0.580E-01    0.273E-01
DAV:   5    -0.209062575590E+04   -0.33597E-02   -0.37950E-02   608   0.260E-01    0.667E-01
DAV:   6    -0.209062536645E+04    0.38945E-03   -0.11638E-03   504   0.560E-02    0.558E-01
DAV:   7    -0.209062527845E+04    0.88007E-04   -0.13252E-04   328   0.199E-02
   1 F= -.20906253E+04 E0= -.20906253E+04  d E =-.191751E-19

  free  energy   TOTEN  =     -2090.62527845 eV
  energy  without entropy=    -2090.62527845  energy(sigma->0) =    -2090.62527845
```

With the other k-point the same atoms gave this.

```
   1 F= -.20906289E+04 E0= -.20906289E+04  d E =-.665890E-23
```

Among the native defects, the two relaxed states gave these values.

| State | E_defect − E_perfect (eV) | Far atoms' constant (V) | E_corr (eV) | E_f against the pure elements, at E_F = 0 (eV) |
|---|---|---|---|---|
| I vacancy at +1 | 22.709 | 0.133 | −0.049 | −0.52 |
| Tl vacancy at −1 | 56.453 | 0.124 | 0.208 | 2.68 |

The pair's cell lies −2090.6253 − (−2169.5808) = 78.956 eV from the perfect one, and its largest force ended at 0.035 eV/Å. The relaxation and the second sampling of k took 37 min of wall time on 16 CPU cores. Far apart the two are cheapest at charges +1 and −1, where they cost (22.709) + (−0.049) + (56.453) + (0.208) = 79.321 eV, counting each one's difference and its correction. Two such point charges attract by 0.276 eV among their images and by 0.266 eV alone, so +0.010 eV is added to the pair's cell. Their binding energy is 79.321 − (78.966) = 0.35 ± 0.05 eV, where a positive value means that they attract. The error bar covers the k-points, the corrections and the three relaxations, and leaves out strain between images and the functional. With the removed atoms returned to their reservoirs, the pair costs 0.37 eV when fixed by the rival phases.

## The I vacancy with the Rb vacancy

The two sites are 4.09 Å apart in the perfect crystal. VASP printed this energy after each step of the relaxation, in eV, and then these last iterations.

```
   1 F= -.21268418E+04 E0= -.21268418E+04  d E =-.740416E-21
   1 F= -.21271657E+04 E0= -.21271657E+04  d E =-.212717E+04
   2 F= -.21272562E+04 E0= -.21272562E+04  d E =-.212726E+04
   3 F= -.21272847E+04 E0= -.21272847E+04  d E =-.212728E+04
   4 F= -.21272649E+04 E0= -.21272649E+04  d E =-.212726E+04
   5 F= -.21272855E+04 E0= -.21272855E+04  d E =-.212729E+04
   6 F= -.21272943E+04 E0= -.21272943E+04  d E =-.212729E+04
   7 F= -.21272980E+04 E0= -.21272980E+04  d E =-.212730E+04
   1 F= -.21272985E+04 E0= -.21272985E+04  d E =-.181849E-13

       N       E                     dE             d eps       ncg     rms          rms(c)
...
DAV:   2    -0.212732854895E+04    0.11796E+00   -0.47427E-01   608   0.118E+00    0.135E+00
DAV:   3    -0.212730015361E+04    0.28395E-01   -0.10283E-01   616   0.575E-01    0.922E-01
DAV:   4    -0.212729670605E+04    0.34476E-02   -0.71265E-02   632   0.496E-01    0.237E-01
DAV:   5    -0.212729877689E+04   -0.20708E-02   -0.23535E-02   616   0.201E-01    0.590E-01
DAV:   6    -0.212729861497E+04    0.16192E-03   -0.80689E-04   520   0.462E-02    0.478E-01
DAV:   7    -0.212729853499E+04    0.79977E-04   -0.11781E-04   328   0.213E-02
   1 F= -.21272985E+04 E0= -.21272985E+04  d E =-.181849E-13

  free  energy   TOTEN  =     -2127.29853499 eV
  energy  without entropy=    -2127.29853499  energy(sigma->0) =    -2127.29853499
```

With the other k-point the same atoms gave this.

```
   1 F= -.21273056E+04 E0= -.21273056E+04  d E =-.238584E-11
```

Among the native defects, the two relaxed states gave these values.

| State | E_defect − E_perfect (eV) | Far atoms' constant (V) | E_corr (eV) | E_f against the pure elements, at E_F = 0 (eV) |
|---|---|---|---|---|
| I vacancy at +1 | 22.709 | 0.133 | −0.049 | −0.52 |
| Rb vacancy at −1 | 19.675 | 0.041 | 0.125 | 5.00 |

The pair's cell lies −2127.2985 − (−2169.5808) = 42.282 eV from the perfect one, and its largest force ended at 0.026 eV/Å. The relaxation and the second sampling of k took 19 min of wall time on 16 CPU cores. Far apart the two are cheapest at charges +1 and −1, where they cost (22.709) + (−0.049) + (19.675) + (0.125) = 42.459 eV, counting each one's difference and its correction. Two such point charges attract by 0.196 eV among their images and by 0.196 eV alone, so 0.000 eV is added to the pair's cell. Their binding energy is 42.459 − (42.282) = 0.18 ± 0.05 eV, where a positive value means that they attract. The error bar covers the k-points, the corrections and the three relaxations, and leaves out strain between images and the functional. With the removed atoms returned to their reservoirs, the pair costs 0.86 eV when fixed by the rival phases.

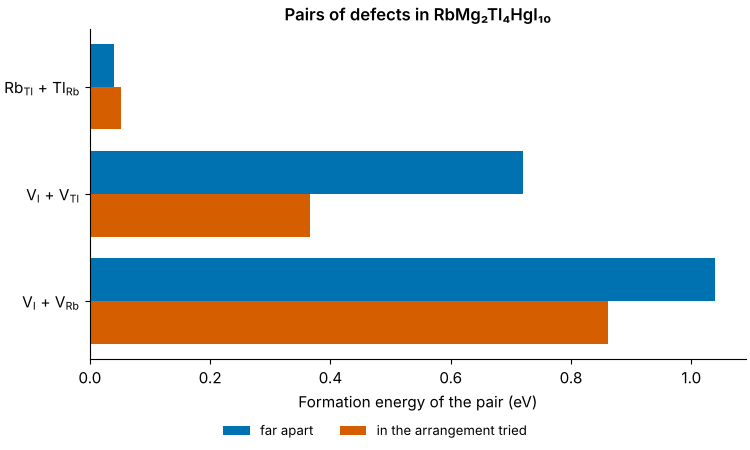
Each neutral pair's formation energy with its two defects far apart, and with the second on the nearest site of its kind to the first one's chosen site, which needn't be the closest pair in the crystal. The difference is their binding energy. A subscript is the site.

One arrangement of each pair was tried: the first defect on its chosen site, and the second on the nearest to that, which needn't be its own best. Another may bind more strongly.
